# Isotope shifts of the vibrations: CeTm3Ga2, polymorph F1

CeTm3Ga2 is treated as an alloy, with no charges.

## Ordering F1-1 (P2_1/m)

It stands for 64% of the polymorph at 300 K. Its modes are its own, so what follows isn't averaged with other orderings.

The modes are from r²SCAN+rVV10 with a Hubbard U of 3.6 eV on Ce, in our DFT code. The log of the vibrations tells of the spins, the U and the 4f electrons.

Changing an isotope changes the masses and leaves the force constants alone, so the shifts show which atoms each line belongs to. The dynamical matrix was built again from the force constants that were calculated for the vibrations at Γ, with each of the elements below in turn given another mass, and modes were paired by the overlap of their eigenvectors. A star marks a pair whose squared overlap is under 0.7, where the new mass mixes neighbouring modes and the shift means little. The masses are physical constants.

| Element | Usual mass (amu) | Substituted mass (amu) |
| --- | --- | --- |
| Ga | 69.723 | 70.925 |

| cm⁻¹ | Symmetry | Ga's share (%), and shift with ⁷¹Ga (cm⁻¹) |
| --- | --- | --- |
| 30.9 | Bu | 17, -0.04 |
| 32.5 | Ag | 19, -0.05 |
| 38.4 | Bu | 14, -0.04 |
| 41.7 | Ag | 11, -0.04 |
| 49.9 | Bu | 15, -0.06 |
| 50.5 | Ag | 11, -0.05 |
| 53.4 | Ag | 10, -0.05 |
| 53.7 | Bg | 20, -0.09 |
| 53.9 | Au | 15, -0.07 |
| 60.5 | Bu | 8, -0.04 |
| 60.9 | Au | 19, -0.10 |
| 66.1 | Ag | 12, -0.07 |
| 67.8 | Bg | 0, 0.00 |
| 68.5 | Bu | 8, -0.05 |
| 68.5 | Ag | 6, -0.04 |
| 71.3 | Ag | 13, -0.08 |
| 71.5 | Au | 4, -0.02 |
| 75.8 | Bu | 4, -0.03 |
| 76.4 | Ag | 8, -0.05 |
| 77.3 | Bg | 1, -0.01 |
| 79.7 | Bg | 15, -0.10 |
| 81.9 | Ag | 15, -0.11 |
| 87.0 | Au | 21, -0.16 |
| 87.5 | Bu | 3, -0.03 |
| 87.7 | Bg | 22, -0.17 |
| 90.3 | Ag | 11, -0.08 |
| 90.5 | Bu | 34, -0.27 |
| 92.3 | Bg | 12, -0.09 |
| 94.0 | Ag | 15, -0.13 |
| 94.9 | Au | 11, -0.09 |
| 96.0 | Ag | 6, -0.05 |
| 97.3 | Bu | 6, -0.05 |
| 98.8 | Ag | 11, -0.09 |
| 99.9 | Bu | 6, -0.06 |
| 100.6 | Bg | 31, -0.27 |
| 103.2 | Bu | 9, -0.08 |
| 106.5 | Ag | 8, -0.08 |
| 110.0 | Bu | 6, -0.06 |
| 110.5 | Au | 9, -0.09 |
| 115.2 | Bu | 11, -0.16 |
| 115.8 | Bu | 43, -0.39 |
| 116.1 | Bg | 5, -0.05 |
| 117.5 | Ag | 26, -0.27 |
| 119.2 | Au | 3, -0.03 |
| 123.1 | Ag | 47, -0.51 |
| 123.3 | Bu | 60, -0.63 |
| 127.5 | Ag | 46, -0.48 |
| 129.1 | Bu | 48, -0.54 |
| 130.0 | Ag | 74, -0.82 |
| 132.3 | Bu | 76, -0.86 |
| 134.1 | Bu | 64, -0.70 |
| 134.2 | Ag | 46, -0.51 |
| 143.7 | Bu | 80, -0.98 |
| 145.2 | Ag | 76, -0.94 |
| 145.4 | Au | 71, -0.87 |
| 146.5 | Bg | 71, -0.89 |
| 148.5 | Ag | 77, -0.97 |
| 150.1 | Ag | 82, -1.05 |
| 151.9 | Bu | 84, -1.08 |
| 156.0 | Au | 77, -1.02 |
| 156.0 | Bg | 74, -0.97 |
| 157.8 | Bu | 85, -1.15 |
| 158.9 | Au | 80, -1.08 |
| 160.5 | Ag | 83, -1.14 |
| 162.1 | Au | 73, -1.01 |
| 165.1 | Bg | 77, -1.07 |
| 170.4 | Bg | 72, -1.04 |
| 175.7 | Bu | 84, -1.26 |
| 176.0 | Ag | 85, -1.27 |

For a small change of mass, or a mode that the element dominates, and unless the mode mixes with a near one of its own symmetry, a shift is close to ω[√(1 − s(1 − m/m′)) − 1], where m and m′ are the two masses and s is the element's share of the kinetic energy. That is exact for a diatomic molecule, and for any mode to first order in the change of mass. For the mode at 176 cm⁻¹ (Ag) with ⁷¹Ga that is 176.0 × [√(1 − 0.851 × 0.0169) − 1] = -1.27 cm⁻¹, against -1.27 from the whole matrix. The shifts are harmonic, and leave out the change of volume and the disorder of a mixture of isotopes.

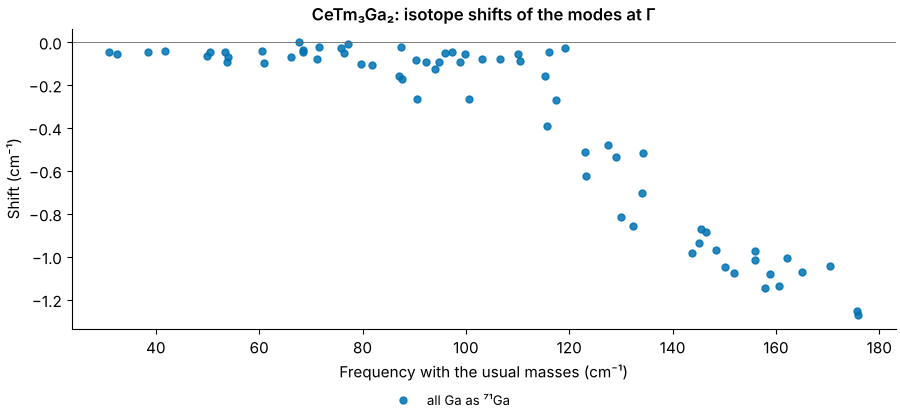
How far each real mode at Γ of ordering F1-1 (P2_1/m) moves when all atoms of one element are given another isotope's mass.
